# Photoelasticity: RbXeF3, polymorph S2

The nominal charges in RbXeF3 are Rb +1, Xe +2 and F -1.

The modes are from r²SCAN+rVV10, and the response to a field from r²SCAN, in our DFT code.

A strain changes the refractive indices. The photoelastic tensor p is the slope of the inverse of ε∞ against the strain.

The relaxed cell was strained in each of the six ways, in both senses, with the atoms held at their fractional places. The stress in GPa, positive in tension, and the forces in eV/Å are from r²SCAN+rVV10 on a mesh of 9×5×2 k-points. ε∞ is from r²SCAN on a mesh of 7×4×2. That was only the starting mesh: at a gap of 1.85 eV our DFT code was left to choose the final one, which needn't settle ε∞ itself, and a finer start needn't end on a finer mesh. Shears are engineering strains, and tensors are listed as xx, yy, zz, yz, xz and xy. Our DFT code returned:

```
strain xx +1%
stress 0.4355 0.1482 0.1453 0.0000 0.0000 0.0000
ε∞ 2.199248 3.030450 2.314615 0.000000 0.000000 0.000000
F1 0.00000 -0.00152 0.00082
F2 0.00000 0.00754 0.00272
F3 0.00000 -0.00145 0.00636
F4 0.00000 -0.00754 -0.00272
F5 0.00000 0.00754 -0.00272
F6 0.00000 0.00145 0.00636
F7 0.00000 0.00152 0.00082
F8 0.00000 -0.00754 0.00272
F9 0.00000 0.00152 -0.00082
F10 0.00000 0.00145 -0.00636
F11 0.00000 -0.00145 -0.00636
F12 0.00000 -0.00152 -0.00082
Rb1 0.00000 0.00000 0.01222
Rb2 0.00000 0.00000 -0.01211
Rb3 0.00000 0.00000 0.01211
Rb4 0.00000 0.00000 -0.01222
Xe1 0.00000 0.00000 0.00382
Xe2 0.00000 0.00000 -0.00153
Xe3 0.00000 0.00000 0.00153
Xe4 0.00000 0.00000 -0.00382

strain xx -1%
stress -0.4720 -0.1537 -0.1551 0.0000 0.0000 0.0000
ε∞ 2.231394 3.075386 2.338434 0.000000 0.000000 0.000000
F1 0.00000 0.00128 -0.00218
F2 0.00000 -0.00682 -0.00438
F3 0.00000 0.00312 -0.00760
F4 0.00000 0.00682 0.00438
F5 0.00000 -0.00682 0.00438
F6 0.00000 -0.00312 -0.00760
F7 0.00000 -0.00128 -0.00218
F8 0.00000 0.00682 -0.00438
F9 0.00000 -0.00128 0.00218
F10 0.00000 -0.00312 0.00760
F11 0.00000 0.00312 0.00760
F12 0.00000 0.00128 0.00218
Rb1 0.00000 0.00000 -0.01488
Rb2 0.00000 0.00000 0.01364
Rb3 0.00000 0.00000 -0.01364
Rb4 0.00000 0.00000 0.01488
Xe1 0.00000 0.00000 -0.00068
Xe2 0.00000 0.00000 0.00207
Xe3 0.00000 0.00000 -0.00207
Xe4 0.00000 0.00000 0.00068

strain yy +1%
stress 0.1428 2.3752 0.1180 0.0000 0.0000 0.0000
ε∞ 2.210388 3.103984 2.350691 0.000000 0.000000 0.000000
F1 0.00000 0.30765 0.00151
F2 0.00000 -0.27977 -0.00555
F3 0.00000 0.00276 0.00938
F4 0.00000 0.27977 0.00555
F5 0.00000 -0.27977 0.00555
F6 0.00000 -0.00276 0.00938
F7 0.00000 -0.30765 0.00151
F8 0.00000 0.27977 -0.00555
F9 0.00000 -0.30765 -0.00151
F10 0.00000 -0.00276 -0.00938
F11 0.00000 0.00276 -0.00938
F12 0.00000 0.30765 -0.00151
Rb1 0.00000 0.00000 0.00025
Rb2 0.00000 0.00000 -0.00689
Rb3 0.00000 0.00000 0.00689
Rb4 0.00000 0.00000 -0.00025
Xe1 0.00000 0.00000 0.00284
Xe2 0.00000 0.00000 0.01495
Xe3 0.00000 0.00000 -0.01495
Xe4 0.00000 0.00000 -0.00284

strain yy -1%
stress -0.1593 -2.6083 -0.1296 0.0000 0.0000 0.0000
ε∞ 2.220791 3.005730 2.307397 0.000000 0.000000 0.000000
F1 0.00000 -0.34278 -0.00308
F2 0.00000 0.31591 0.00527
F3 0.00000 -0.00124 -0.01043
F4 0.00000 -0.31591 -0.00527
F5 0.00000 0.31591 -0.00527
F6 0.00000 0.00124 -0.01043
F7 0.00000 0.34278 -0.00308
F8 0.00000 -0.31591 0.00527
F9 0.00000 0.34278 0.00308
F10 0.00000 0.00124 0.01043
F11 0.00000 -0.00124 0.01043
F12 0.00000 -0.34278 0.00308
Rb1 0.00000 0.00000 -0.00381
Rb2 0.00000 0.00000 0.00611
Rb3 0.00000 0.00000 -0.00611
Rb4 0.00000 0.00000 0.00381
Xe1 0.00000 0.00000 0.00068
Xe2 0.00000 0.00000 -0.01772
Xe3 0.00000 0.00000 0.01772
Xe4 0.00000 0.00000 -0.00068

strain zz +1%
stress 0.1435 0.1236 0.3158 0.0000 0.0000 0.0000
ε∞ 2.203309 3.028388 2.311282 0.000000 0.000000 0.000000
F1 0.00000 -0.00234 0.00185
F2 0.00000 0.00095 -0.02110
F3 0.00000 -0.00954 -0.00665
F4 0.00000 -0.00095 0.02110
F5 0.00000 0.00095 0.02110
F6 0.00000 0.00954 -0.00665
F7 0.00000 0.00234 0.00185
F8 0.00000 -0.00095 -0.02110
F9 0.00000 0.00234 -0.00185
F10 0.00000 0.00954 0.00665
F11 0.00000 -0.00954 0.00665
F12 0.00000 -0.00234 -0.00185
Rb1 0.00000 0.00000 0.00899
Rb2 0.00000 0.00000 0.01611
Rb3 0.00000 0.00000 -0.01611
Rb4 0.00000 0.00000 -0.00899
Xe1 0.00000 0.00000 -0.00319
Xe2 0.00000 0.00000 0.01729
Xe3 0.00000 0.00000 -0.01729
Xe4 0.00000 0.00000 0.00319

strain zz -1%
stress -0.1569 -0.1238 -0.3416 0.0000 0.0000 0.0000
ε∞ 2.227119 3.077511 2.341888 0.000000 0.000000 0.000000
F1 0.00000 0.00238 -0.00314
F2 0.00000 0.00006 0.02087
F3 0.00000 0.01201 0.00653
F4 0.00000 -0.00006 -0.02087
F5 0.00000 0.00006 -0.02087
F6 0.00000 -0.01201 0.00653
F7 0.00000 -0.00238 -0.00314
F8 0.00000 -0.00006 0.02087
F9 0.00000 -0.00238 0.00314
F10 0.00000 -0.01201 -0.00653
F11 0.00000 0.01201 -0.00653
F12 0.00000 0.00238 0.00314
Rb1 0.00000 0.00000 -0.00967
Rb2 0.00000 0.00000 -0.01918
Rb3 0.00000 0.00000 0.01918
Rb4 0.00000 0.00000 0.00967
Xe1 0.00000 0.00000 0.00679
Xe2 0.00000 0.00000 -0.01625
Xe3 0.00000 0.00000 0.01625
Xe4 0.00000 0.00000 -0.00679

strain yz +2%
stress -0.0136 -0.0015 -0.0105 0.2771 0.0000 0.0000
ε∞ 2.215176 3.053148 2.326481 -0.001629 0.000000 0.000000
F1 0.00000 0.00987 0.00372
F2 0.00000 -0.02392 -0.01037
F3 0.00000 0.00825 -0.02664
F4 0.00000 0.02392 0.01037
F5 0.00000 0.02227 -0.00736
F6 0.00000 0.00622 0.02402
F7 0.00000 0.00600 -0.00527
F8 0.00000 -0.02227 0.00736
F9 0.00000 -0.00987 -0.00372
F10 0.00000 -0.00825 0.02664
F11 0.00000 -0.00622 -0.02402
F12 0.00000 -0.00600 0.00527
Rb1 0.00000 0.01465 -0.00074
Rb2 0.00000 -0.01200 -0.00243
Rb3 0.00000 0.01200 0.00243
Rb4 0.00000 -0.01465 0.00074
Xe1 0.00000 -0.00569 0.00169
Xe2 0.00000 0.06943 0.00101
Xe3 0.00000 -0.06943 -0.00101
Xe4 0.00000 0.00569 -0.00169

strain yz -2%
stress -0.0136 -0.0015 -0.0105 -0.2771 0.0000 0.0000
ε∞ 2.215239 3.053156 2.326509 0.001688 0.000000 0.000000
F1 0.00000 -0.00600 -0.00527
F2 0.00000 0.02227 0.00736
F3 0.00000 -0.00622 0.02402
F4 0.00000 -0.02227 -0.00736
F5 0.00000 -0.02392 0.01037
F6 0.00000 -0.00825 -0.02664
F7 0.00000 -0.00987 0.00372
F8 0.00000 0.02392 -0.01037
F9 0.00000 0.00600 0.00527
F10 0.00000 0.00622 -0.02402
F11 0.00000 0.00825 0.02664
F12 0.00000 0.00987 -0.00372
Rb1 0.00000 -0.01465 -0.00074
Rb2 0.00000 0.01200 -0.00243
Rb3 0.00000 -0.01200 0.00243
Rb4 0.00000 0.01465 0.00074
Xe1 0.00000 0.00569 0.00169
Xe2 0.00000 -0.06943 0.00101
Xe3 0.00000 0.06943 -0.00101
Xe4 0.00000 -0.00569 -0.00169

strain xz +2%
stress -0.0100 -0.0046 -0.0117 0.0000 0.2260 0.0000
ε∞ 2.215207 3.053198 2.326664 0.000000 -0.002827 0.000000
F1 0.00312 0.00025 -0.00079
F2 0.00916 -0.00025 -0.00131
F3 0.00552 0.00100 -0.00106
F4 -0.00916 0.00025 0.00131
F5 -0.00916 -0.00025 0.00131
F6 0.00552 -0.00100 -0.00106
F7 0.00312 -0.00025 -0.00079
F8 0.00916 0.00025 -0.00131
F9 -0.00312 -0.00025 0.00079
F10 -0.00552 -0.00100 0.00106
F11 -0.00552 0.00100 0.00106
F12 -0.00312 0.00025 0.00079
Rb1 0.01949 0.00000 -0.00051
Rb2 -0.01757 0.00000 0.00018
Rb3 0.01757 0.00000 -0.00018
Rb4 -0.01949 0.00000 0.00051
Xe1 0.00244 0.00000 0.00138
Xe2 0.00126 0.00000 -0.00005
Xe3 -0.00126 0.00000 0.00005
Xe4 -0.00244 0.00000 -0.00138

strain xz -2%
stress -0.0100 -0.0046 -0.0117 0.0000 -0.2260 0.0000
ε∞ 2.215255 3.053316 2.326612 0.000000 0.002853 0.000000
F1 -0.00312 0.00025 -0.00079
F2 -0.00916 -0.00025 -0.00131
F3 -0.00552 0.00100 -0.00106
F4 0.00916 0.00025 0.00131
F5 0.00916 -0.00025 0.00131
F6 -0.00552 -0.00100 -0.00106
F7 -0.00312 -0.00025 -0.00079
F8 -0.00916 0.00025 -0.00131
F9 0.00312 -0.00025 0.00079
F10 0.00552 -0.00100 0.00106
F11 0.00552 0.00100 0.00106
F12 0.00312 0.00025 0.00079
Rb1 -0.01949 0.00000 -0.00051
Rb2 0.01757 0.00000 0.00018
Rb3 -0.01757 0.00000 -0.00018
Rb4 0.01949 0.00000 0.00051
Xe1 -0.00244 0.00000 0.00138
Xe2 -0.00126 0.00000 -0.00005
Xe3 0.00126 0.00000 0.00005
Xe4 0.00244 0.00000 -0.00138

strain xy +2%
stress -0.0141 0.0000 -0.0129 0.0000 0.0000 0.2698
ε∞ 2.215326 3.053147 2.326406 0.000000 0.000000 0.002228
F1 -0.00167 0.00184 -0.00081
F2 0.01308 -0.00173 -0.00102
F3 0.00397 0.00085 -0.00078
F4 -0.01308 0.00173 0.00102
F5 0.01308 -0.00173 0.00102
F6 -0.00397 -0.00085 -0.00078
F7 0.00167 -0.00184 -0.00081
F8 -0.01308 0.00173 -0.00102
F9 0.00167 -0.00184 0.00081
F10 -0.00397 -0.00085 0.00078
F11 0.00397 0.00085 0.00078
F12 -0.00167 0.00184 0.00081
Rb1 0.00000 0.00000 -0.00227
Rb2 0.00000 0.00000 0.00225
Rb3 0.00000 0.00000 -0.00225
Rb4 0.00000 0.00000 0.00227
Xe1 0.00000 0.00000 0.00133
Xe2 0.00000 0.00000 -0.00032
Xe3 0.00000 0.00000 0.00032
Xe4 0.00000 0.00000 -0.00133

strain xy -2%
stress -0.0141 0.0000 -0.0129 0.0000 0.0000 -0.2698
ε∞ 2.215297 3.053120 2.326349 0.000000 0.000000 -0.002180
F1 0.00167 0.00184 -0.00081
F2 -0.01308 -0.00173 -0.00102
F3 -0.00397 0.00085 -0.00078
F4 0.01308 0.00173 0.00102
F5 -0.01308 -0.00173 0.00102
F6 0.00397 -0.00085 -0.00078
F7 -0.00167 -0.00184 -0.00081
F8 0.01308 0.00173 -0.00102
F9 -0.00167 -0.00184 0.00081
F10 0.00397 -0.00085 0.00078
F11 -0.00397 0.00085 0.00078
F12 0.00167 0.00184 0.00081
Rb1 0.00000 0.00000 -0.00227
Rb2 0.00000 0.00000 0.00225
Rb3 0.00000 0.00000 -0.00225
Rb4 0.00000 0.00000 0.00227
Xe1 0.00000 0.00000 0.00133
Xe2 0.00000 0.00000 -0.00032
Xe3 0.00000 0.00000 0.00032
Xe4 0.00000 0.00000 -0.00133
```

For the strain xx, ε∞ xx has the slope (2.199248 − 2.231394)/0.02 = -1.6073. The slope of the inverse is −ε∞⁻¹ (slope) ε∞⁻¹. Here and for the indices, ε∞ is the unstrained one of the permittivity's run, from a mesh of 7×4×2, whose xx, yy, zz, yz, xz and xy are 2.2151, 3.0526, 2.3263, 0.0000, 0.0000, 0.0000. With the light's pairs xx, yy, zz, yz, xz and xy as rows and the strains as columns, and averaged over the symmetry, p with the atoms held is:

```
 0.328   0.106   0.243   0.000   0.000   0.000
 0.241  -0.527   0.264   0.000   0.000   0.000
 0.220  -0.400   0.283   0.000   0.000   0.000
 0.000   0.000   0.000   0.012   0.000   0.000
 0.000   0.000   0.000   0.000   0.028   0.000
 0.000   0.000   0.000   0.000   0.000  -0.016
```

The strain's forces shift the atoms by the inverse of the force constants times those forces, and the Raman tensors turn the shifts into a further change of ε∞, 4π/V times their product. That adds:

```
-0.002   0.137   0.010   0.000   0.000   0.000
-0.002   0.797   0.014   0.000   0.000   0.000
 0.015   0.612   0.033   0.000   0.000   0.000
 0.000   0.000   0.000   0.017   0.000   0.000
 0.000   0.000   0.000   0.000  -0.018   0.000
 0.000   0.000   0.000   0.000   0.000  -0.050
```

So the whole tensor is:

```
 0.326   0.243   0.253   0.000   0.000   0.000
 0.239   0.270   0.277   0.000   0.000   0.000
 0.235   0.212   0.316   0.000   0.000   0.000
 0.000   0.000   0.000   0.028   0.000   0.000
 0.000   0.000   0.000   0.000   0.009   0.000
 0.000   0.000   0.000   0.000   0.000  -0.067
```

The strain yy was repeated from a mesh of 9×5×3, which returned these values of ε∞ for its two senses:

```
2.210092 3.104405 2.351059 0.000000 0.000000 0.000000
2.220598 3.006376 2.307472 0.000000 0.000000 0.000000
```

Its largest entry is p₁₁ = 0.326. The entries with the atoms held miss the crystal's symmetry by up to 0.0003, the tests of the frequencies move the ions' part by up to 0.0016, and an error of 0% in every Raman tensor, half of the largest change that the finer mesh made in a tensor's square, by up to 0.0017. That repeat moves its column by up to 0.0027. In quadrature, and rounded up, that is ±0.004. The cutoff and the size of the strains weren't tested.

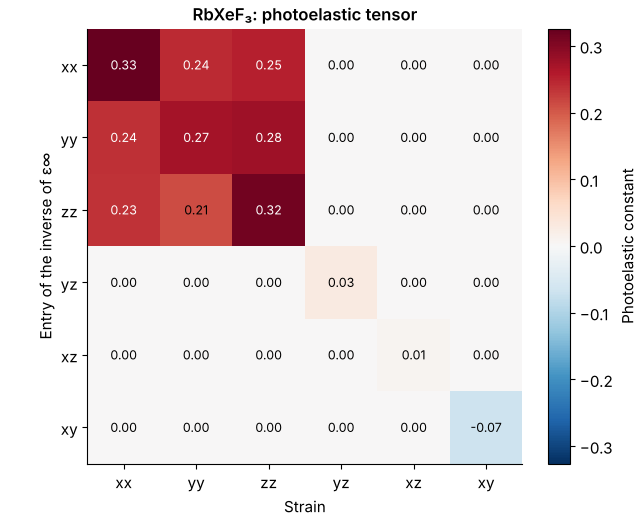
The photoelastic constants of polymorph S2 of RbXeF3, with the atoms free: the change of each entry of the inverse of ε∞ for each strain.

The same stresses and forces give the elastic constants in GPa, with the atoms free:

```
42.8  15.8  15.0   0.0   0.0   0.0
15.8  62.3  13.2   0.0   0.0   0.0
15.0  13.2  28.9   0.0   0.0   0.0
 0.0   0.0   0.0  10.1   0.0   0.0
 0.0   0.0   0.0   0.0  10.0   0.0
 0.0   0.0   0.0   0.0   0.0  12.0
```

Their inverse gives the strains for a pressure of 1 GPa as -1.1728, -0.7785, -2.4966, 0.0000, 0.0000, 0.0000%. Through p, ε∞ then changes by 0.05904, 0.11017 and 0.06649 along x, y and z, and over 2n that is 0.01983, 0.03153 and 0.02180 in the index for each GPa.

Sound bends light in proportion to n⁶p²/ρv³. The density ρ is 4429 kg/m³, and the speed v of a compression along each axis, taken as √(C/ρ) with that axis's own constant, is 3107, 3751 and 2554 m/s. With the light's polarisation as rows and the sound's direction as columns, the figures in 10⁻¹⁵ s³/kg are:

```
 8.70   2.74   9.44
12.20   8.88  29.63
 5.22   2.42  17.03
```

That leaves out the coupling to shear waves along an axis of low symmetry.

The error bars are numerical, and rounded up. They leave out the functional's own error, which is usually the larger, and all effects of temperature.

```
Our DFT code, r²SCAN+rVV10, the stress and forces of a strained cell: 20 atoms (Pmmn at rest), 9×5×2 k-points, 500 eV, 41 s (median of 12 runs) on 16 CPU threads (Intel(R) Xeon(R) Processor @ 2.30GHz)
Our DFT code, r²SCAN, ε∞ of a strained cell: 20 atoms (Pmmn at rest), 7×4×2 k-points, 500 eV, 4.0 min (median of 9 runs) on 16 CPU threads (Intel(R) Xeon(R) Processor @ 2.30GHz)
Our DFT code, r²SCAN, ε∞ of a strained cell: 20 atoms (Pmmn at rest), 7×4×2 k-points, 500 eV, 3.4 min (median of 3 runs) on 16 CPU threads (Intel(R) Xeon(R) Processor)
Our DFT code, r²SCAN, ε∞ of a strained cell, from a finer mesh: 20 atoms (Pmmn at rest), 9×5×3 k-points, 500 eV, 9.8 min on 16 CPU threads (Intel(R) Xeon(R) Processor @ 2.30GHz)
Our DFT code, r²SCAN, ε∞ of a strained cell, from a finer mesh: 20 atoms (Pmmn at rest), 9×5×3 k-points, 500 eV, 5.9 min on 16 CPU threads (Intel(R) Xeon(R) Processor)
```
